# Field gradients at the nuclei: CaSm5Po4P3, polymorph S192

The nominal charges in CaSm5Po4P3 are Ca +2, Sm +3, Po -2 and P -3.

A nucleus with a spin above 1/2 isn't spherical, so its energy depends on its direction in the gradient of the electric field at its site. That gradient is a traceless tensor, zero at a cubic site, and comes mostly from the atom's own p and d electrons close to the nucleus. It is therefore a sensitive mark of how a site is bonded. Its principal values are ordered so that |Vxx| ≤ |Vyy| ≤ |Vzz|, and it is described by Vzz and the asymmetry η = |Vxx − Vyy|/|Vzz|. The sign of Vzz means little where η is near 1.

VASP finds the tensor from the all-electron density that the PAW method rebuilds inside each atom. The structures are held as they were relaxed in r²SCAN+rVV10, and the dispersion term, which hardly touches the density, is left out here. Each run is made in r²SCAN and again in LAK, a meta-GGA of another design, and the difference is the error bar. Each functional has its own zero of total energy, so the two energies can't be compared. The bar shows how far a value hangs on the functional, and leaves out the error of the structure, vibrations and spin–orbit coupling. Like atoms' values are averaged. A gradient under 0.005×10²¹ V/m² is within the numerical noise, and gets no η or coupling.

The coupling C_Q = eQVzz/h sets the levels of H = h C_Q [3Iz² − I(I + 1) + η(Ix² − Iy²)]/(4I(2I − 1)), whose transitions in no magnetic field are the lines of quadrupole resonance. Nuclear constants, which are inputs: ⁴³Ca, spin 7/2, Q = -40.8 mb. The usual NMR nuclei of P have no quadrupole moment, so their gradients split no NMR line.

Polymorph S192 has the space group P1 and 26 atoms in its cell. The 4f shell of Sm is frozen in the core, without spin.

They made up the lowest mixture of competing phases at 0 K in the learned potential of the structure search. DFT may favour another mixture, so a sample that split could hold other phases, with other spectra.

Values at Sm are in VASP's tables but aren't used, since they hang on shells that this calculation treats poorly.

## CaSm5Po4P3, polymorph S192

Within 0.02 Å its space group is P1, and its cell of 26 atoms has these vectors in Å, which fix x, y and z: a₁ = (7.4625, 0.0274, 0.0067); a₂ = (2.5350, 9.4955, -0.0551); a₃ = (0.0537, -0.0622, 11.4237). Each atom's number in VASP's tables for this cell (a supercell has its own), its site and its fractional coordinates are:

```
  1 P1    0.56635 0.51884 0.31246
  2 P2    0.71529 0.12761 0.46582
  3 P3    0.86640 0.66931 0.61733
  4 P4    0.71683 0.59879 0.96564
  5 P5    0.14402 0.31992 0.38969
  6 P6    0.42915 0.46255 0.68286
  7 Ca1   0.77992 0.40733 0.52533
  8 Ca2   0.22392 0.58575 0.47072
  9 Sm1   0.63558 0.34142 0.88025
 10 Sm2   0.38272 0.66245 0.12233
 11 Sm3   0.90536 0.94285 0.64645
 12 Sm4   0.90212 0.46703 0.19449
 13 Sm5   0.37427 0.20125 0.58732
 14 Sm6   0.50052 0.25538 0.26951
 15 Sm7   0.77698 0.86860 0.03139
 16 Sm8   0.05271 0.06483 0.33626
 17 Sm9   0.06887 0.53842 0.80603
 18 Sm10  0.53403 0.71694 0.74236
 19 Po1   0.14933 0.82808 0.88921
 20 Po2   0.27444 0.38320 0.03458
 21 Po3   0.55402 0.03590 0.81942
 22 Po4   0.41515 0.96987 0.17269
 23 Po5   0.01168 0.23501 0.74825
 24 Po6   0.98556 0.75595 0.26438
 25 Po7   0.31363 0.88615 0.52664
 26 Po8   0.86342 0.16937 0.09590
```

| Site | Atoms in the cell | Neighbours (within 1.2 times either atom's nearest, as they are or scaled by covalent radii, with no atom but hydrogen between; a cation among anions lists only those) |
| --- | --- | --- |
| P1 | 1 | 3 Sm at 2.76–2.80 Å; 2 Ca at 2.97–3.05 Å |
| P2 | 1 | 4 Sm at 2.81–2.89 Å; 1 Ca at 2.99 Å |
| P3 | 1 | 3 Sm at 2.77–2.80 Å; 2 Ca at 3.00–3.06 Å |
| P4 | 1 | 6 Sm at 2.90–3.11 Å |
| P5 | 1 | 4 Sm at 2.83–3.01 Å; 2 Ca at 2.97–3.04 Å |
| P6 | 1 | 4 Sm at 2.83–2.94 Å; 2 Ca at 2.97–3.09 Å |
| Ca1 | 1 | 5 P at 2.97–3.09 Å; 1 Po at 3.31 Å |
| Ca2 | 1 | 4 P at 2.97–3.06 Å; 2 Po at 3.18–3.25 Å |
| Sm1 | 1 | 2 P at 2.83–2.91 Å; 4 Po at 3.10–3.28 Å |
| Sm2 | 1 | 2 P at 2.77–2.99 Å; 4 Po at 3.14–3.38 Å |
| Sm3 | 1 | 2 P at 2.80–2.89 Å; 4 Po at 3.20–3.37 Å |
| Sm4 | 1 | 3 P at 2.76–3.10 Å; 3 Po at 3.16–3.23 Å |
| Sm5 | 1 | 3 P at 2.81–2.91 Å; 3 Po at 3.21–3.31 Å |
| Sm6 | 1 | 3 P at 2.80–2.90 Å; 3 Po at 3.22–3.27 Å |
| Sm7 | 1 | 1 P at 2.90 Å; 5 Po at 3.07–3.26 Å |
| Sm8 | 1 | 2 P at 2.83–2.84 Å; 4 Po at 3.15–3.30 Å |
| Sm9 | 1 | 3 P at 2.77–3.11 Å; 3 Po at 3.18–3.22 Å |
| Sm10 | 1 | 3 P at 2.78–3.00 Å; 3 Po at 3.20–3.29 Å |
| Po1 | 1 | 5 Sm at 3.14–3.38 Å |
| Po2 | 1 | 5 Sm at 3.15–3.26 Å |
| Po3 | 1 | 5 Sm at 3.17–3.29 Å |
| Po4 | 1 | 4 Sm at 3.07–3.22 Å |
| Po5 | 1 | 4 Sm at 3.10–3.37 Å; 1 Ca at 3.31 Å |
| Po6 | 1 | 4 Sm at 3.15–3.30 Å; 1 Ca at 3.18 Å |
| Po7 | 1 | 4 Sm at 3.15–3.31 Å; 1 Ca at 3.25 Å |
| Po8 | 1 | 5 Sm at 3.15–3.27 Å |

The main run is in r²SCAN, on a 3×3×2 mesh of k-points. Its settings, its last cycles and its gradients are:

```
ENCUT = 600
LASPH = True
EDIFF = 5.199999999999999e-06
ISMEAR = 0
SIGMA = 0.03
METAGGA = R2SCAN
LEFG = True

       N       E                     dE             d eps       ncg     rms          rms(c)
DAV:  10    -0.889043803827E+03    0.13206E-03   -0.49667E-04  4960   0.845E-02    0.344E-02
DAV:  11    -0.889043797988E+03    0.58388E-05   -0.15599E-04  4256   0.355E-02    0.308E-02
DAV:  12    -0.889043802883E+03   -0.48955E-05   -0.11379E-05  2848   0.226E-02
   1 F= -.88904380E+03 E0= -.88904380E+03  d E =-.277348E-09

Electric field gradients (V/A^2)
---------------------------------------------------------------------
 ion       V_xx      V_yy      V_zz      V_xy      V_xz      V_yz
---------------------------------------------------------------------
   1      -4.542    -2.242     6.784    -0.984    -1.486     9.281
   2      -6.701    11.630    -4.928     4.480     5.660     4.060
   3      -2.192    -3.634     5.825     2.088    -5.378     8.391
   4       1.877    -6.244     4.367    -5.954     0.071    -3.774
   5      -1.484    -0.378     1.863    -6.173     5.615    -0.977
   6       2.271    -4.335     2.064     1.912    -4.085     1.580
   7       4.477    -5.851     1.374    -6.268    -4.564    -4.499
   8      -1.072     3.288    -2.216     1.835     3.531    -0.951
   9      -6.147    21.034   -14.887    16.092   -15.744    14.324
  10      14.126   -14.965     0.839     5.625    -1.677    21.328
  11       8.889   -51.041    42.153     1.039    33.382    36.879
  12     -49.205    40.510     8.694    30.041    37.620     3.064
  13     -37.525    41.235    -3.709    22.962    25.099   -14.277
  14     -10.690   -15.842    26.532   -19.886     7.744    -4.396
  15     -17.313     7.654     9.659     2.299    25.133   -11.531
  16     -37.440    13.679    23.761    -0.813    41.439   -12.220
  17       2.125    10.536   -12.661    28.640   -26.927    36.061
  18     -42.427    24.503    17.924    -1.934    41.298    -5.268
  19      22.787   -56.253    33.466   -45.501    15.537   -99.754
  20      41.931   -19.445   -22.486   -14.318   -30.518   -36.477
  21     -83.532    98.543   -15.012    50.906    50.265   -20.312
  22       7.350    72.366   -79.716    35.506   -71.988    89.994
  23      -4.151    86.939   -82.788    41.433   -51.375    47.594
  24     -59.746    34.818    24.928    42.963    13.768    41.513
  25      10.382    70.686   -81.068     4.747    56.027    -5.820
  26     -67.342    51.347    15.994    53.810    54.220    -6.159
```

For an error bar it is repeated in LAK, on a 3×3×2 mesh of k-points. Its settings, its last cycles and its gradients are:

```
ENCUT = 600
LASPH = True
EDIFF = 5.199999999999999e-06
ISMEAR = 0
SIGMA = 0.03
METAGGA = LAK
LEFG = True

       N       E                     dE             d eps       ncg     rms          rms(c)
DAV:   9     0.835387037495E+03   -0.12378E-04   -0.29671E-05  3456   0.249E-02    0.108E-02
DAV:  10     0.835387031821E+03   -0.56742E-05   -0.74433E-06  2592   0.179E-02    0.503E-03
DAV:  11     0.835387029793E+03   -0.20281E-05   -0.41100E-06  2456   0.187E-02
   1 F= 0.83538703E+03 E0= 0.83538703E+03  d E =-.183670E-10

Electric field gradients (V/A^2)
---------------------------------------------------------------------
 ion       V_xx      V_yy      V_zz      V_xy      V_xz      V_yz
---------------------------------------------------------------------
   1      -4.668    -1.566     6.234    -0.951    -1.252     9.658
   2      -5.654     9.626    -3.972     2.901     4.617     2.726
   3      -2.506    -3.439     5.945     1.843    -5.032     7.199
   4       1.306    -5.338     4.032    -5.091     0.178    -3.244
   5      -1.751    -0.228     1.978    -5.898     6.190    -1.428
   6       1.713    -3.367     1.655     2.607    -3.270     1.498
   7       4.937    -6.522     1.586    -6.849    -5.043    -4.738
   8      -1.260     3.685    -2.425     1.976     3.775    -1.040
   9      -5.004    20.146   -15.142    15.229   -19.274    15.533
  10      11.831   -13.454     1.624     8.546     2.161    22.978
  11      10.598   -54.897    44.298     0.810    34.734    42.092
  12     -52.570    44.681     7.889    33.920    37.871     7.301
  13     -38.268    43.050    -4.781    23.974    25.193   -15.608
  14     -14.224   -12.886    27.110   -19.250     9.840    -2.584
  15     -16.100     4.525    11.575    -0.493    25.409   -12.788
  16     -40.513    13.491    27.022    -1.706    45.536   -13.432
  17      -2.458    13.600   -11.142    33.100   -23.613    37.516
  18     -45.426    25.322    20.104    -3.336    43.210    -4.236
  19      14.784   -38.864    24.081   -27.191    16.488   -95.542
  20      36.749     6.771   -43.520     0.979   -27.687   -25.889
  21     -59.646    76.318   -16.672    44.901    41.210   -12.184
  22       4.703    59.093   -63.797    30.473   -55.762    63.245
  23      -7.843    89.211   -81.368    32.387   -46.047    40.396
  24     -47.120    19.477    27.643    39.401    -2.260    47.064
  25      20.027    45.385   -65.412    -6.399    40.638     7.266
  26     -49.920    37.120    12.799    47.141    41.863     0.759
```

At Ca1, atom 7 of the table, the tensor's principal values are 3.22, 8.42 and -11.64 V/Å². As 1 V/Å² is 10²⁰ V/m², Vzz = -1.164×10²¹ V/m², and η = |0.322 − (0.842)|/1.164 = 0.45. Its coupling is C_Q = eQVzz/h = 0.02418 × (-40.8) × (-1.164) = 1.149 MHz.

| Site | Atoms | Vzz (10²¹ V/m²) | η |
| --- | --- | --- | --- |
| P1 | 1 | +1.277 ± 0.012 | 0.26 ± 0.01 |
| P2 | 1 | +1.418 ± 0.314 | 0.63 ± 0.09 |
| P3 | 1 | +1.173 ± 0.087 | 0.88 ± 0.08 |
| P4 | 1 | -1.015 ± 0.145 | 0.35 ± 0.04 |
| P5 | 1 | +0.865 ± 0.051 | 0.96 ± 0.10 |
| P6 | 1 | +0.626 ± 0.071 | 0.88 ± 0.06 |
| Ca1 | 1 | -1.164 ± 0.104 | 0.45 ± 0.02 |
| Ca2 | 1 | -0.564 ± 0.047 | 0.41 ± 0.03 |
| Po1 | 1 | -12.695 ± 1.769 | 0.80 ± 0.09 |
| Po2 | 1 | -6.696 ± 0.593 | 0.62 ± 0.06 |
| Po3 | 1 | -12.349 ± 2.717 | 0.82 ± 0.05 |
| Po4 | 1 | -15.998 ± 3.788 | 0.43 ± 0.01 |
| Po5 | 1 | -12.581 ± 0.982 | 0.70 ± 0.07 |
| Po6 | 1 | +8.383 ± 0.757 | 0.82 ± 0.04 |
| Po7 | 1 | -10.796 ± 2.565 | 0.32 ± 0.17 |
| Po8 | 1 | -11.035 ± 2.476 | 0.39 ± 0.14 |

| Site | Nucleus | C_Q (MHz) | Lines with no applied or hyperfine field (MHz) |
| --- | --- | --- | --- |
| Ca1 | ⁴³Ca | +1.15 ± 0.10 | 0.13, 0.15, 0.24 |
| Ca2 | ⁴³Ca | +0.556 ± 0.046 | 0.059, 0.075, 0.117 |

## Sm2Po3, a competing phase

Within 0.02 Å its space group is Pnma, and its cell of 20 atoms has these vectors in Å, which fix x, y and z: a₁ = (4.4614, 0.0003, -0.0002); a₂ = (-0.0022, 12.4789, 0.0127); a₃ = (-0.0009, -0.0127, 12.2020). Each atom's number in VASP's tables for this cell (a supercell has its own), its site and its fractional coordinates are:

```
  1 Sm1   0.74996 0.01960 0.18825
  2 Sm1   0.75032 0.51961 0.31172
  3 Sm1   0.24989 0.98030 0.81169
  4 Sm1   0.24991 0.48041 0.68827
  5 Sm2   0.25003 0.80245 0.50373
  6 Sm2   0.24985 0.30258 0.99634
  7 Sm2   0.75013 0.19754 0.49644
  8 Sm2   0.74993 0.69748 0.00356
  9 Po1   0.74983 0.95757 0.62272
 10 Po1   0.75070 0.45775 0.87740
 11 Po1   0.24977 0.04237 0.37721
 12 Po1   0.25016 0.54233 0.12287
 13 Po2   0.24978 0.88210 0.05801
 14 Po2   0.25065 0.38216 0.44199
 15 Po2   0.74996 0.11791 0.94183
 16 Po2   0.75032 0.61786 0.55801
 17 Po3   0.74985 0.77693 0.30364
 18 Po3   0.74950 0.27689 0.19631
 19 Po3   0.24980 0.22319 0.69647
 20 Po3   0.24970 0.72297 0.80350
```

| Site | Atoms in the cell | Neighbours (within 1.2 times either atom's nearest, as they are or scaled by covalent radii, with no atom but hydrogen between; a cation among anions lists only those) |
| --- | --- | --- |
| Sm1 | 4 | 7 Po at 3.21–3.34 Å |
| Sm2 | 4 | 7 Po at 3.27–3.37 Å; 1 Po at 3.79 Å |
| Po1 | 4 | 5 Sm at 3.22–3.37 Å |
| Po2 | 4 | 5 Sm at 3.23–3.28 Å; 1 Po at 3.69 Å |
| Po3 | 4 | 4 Sm at 3.21–3.34 Å; 1 Po at 3.68 Å; 1 Sm at 3.79 Å |

The main run is in r²SCAN, on a 5×2×2 mesh of k-points. Its settings, its last cycles and its gradients are:

```
ENCUT = 600
LASPH = True
EDIFF = 4e-06
ISMEAR = 0
SIGMA = 0.03
METAGGA = R2SCAN
LEFG = True

       N       E                     dE             d eps       ncg     rms          rms(c)
DAV:   7    -0.977600021773E+03   -0.51647E-05   -0.45267E-05  4656   0.512E-02    0.185E-02
DAV:   8    -0.977600013693E+03    0.80798E-05   -0.40643E-05  4024   0.323E-02    0.250E-03
DAV:   9    -0.977600013369E+03    0.32414E-06   -0.36451E-06  2688   0.199E-02
   1 F= -.97760001E+03 E0= -.97759991E+03  d E =-.212325E-03

Electric field gradients (V/A^2)
---------------------------------------------------------------------
 ion       V_xx      V_yy      V_zz      V_xy      V_xz      V_yz
---------------------------------------------------------------------
   1      44.619   -10.500   -34.119     0.113    -0.148    -9.444
   2      44.477   -10.100   -34.377    -0.167     0.337     9.528
   3      44.460   -10.019   -34.441     0.007     0.032    -9.678
   4      45.049   -10.879   -34.170     0.263     0.495     9.164
   5     -40.420    11.577    28.844    -0.452    -0.032    -0.016
   6     -40.305    11.603    28.702     0.390    -0.704     0.038
   7     -40.326    11.530    28.796     0.427    -0.197     0.026
   8     -40.005    11.150    28.856    -0.288     0.174    -0.530
   9      58.882   -54.034    -4.848    -0.313    -0.285    57.159
  10      58.852   -54.372    -4.480     0.292     0.571   -57.414
  11      58.269   -54.098    -4.171     0.021    -0.150    57.859
  12      58.458   -53.739    -4.719    -0.293     0.537   -58.048
  13      73.150    -5.883   -67.266    -0.092     0.159    76.329
  14      73.287    -5.428   -67.860     0.054     0.122   -76.185
  15      72.535    -5.545   -66.990    -0.286     0.084    76.525
  16      73.237    -5.606   -67.632    -0.092    -0.617   -76.509
  17     -63.777   -55.692   119.468     0.038     0.013    55.719
  18     -63.917   -55.068   118.985     0.260    -0.378   -56.092
  19     -63.496   -55.492   118.988    -0.573    -0.269    56.109
  20     -63.651   -55.445   119.096    -0.259     0.095   -56.665
```

For an error bar it is repeated in LAK, on a 5×2×2 mesh of k-points. Its settings, its last cycles and its gradients are:

```
ENCUT = 600
LASPH = True
EDIFF = 4e-06
ISMEAR = 0
SIGMA = 0.03
METAGGA = LAK
LEFG = True

       N       E                     dE             d eps       ncg     rms          rms(c)
DAV:   8     0.100082066444E+04   -0.32799E-04   -0.56239E-05  3784   0.389E-02    0.339E-03
DAV:   9     0.100082065871E+04   -0.57367E-05   -0.62817E-06  2936   0.209E-02    0.139E-03
DAV:  10     0.100082065638E+04   -0.23304E-05   -0.27426E-06  2688   0.199E-02
   1 F= 0.10008207E+04 E0= 0.10008213E+04  d E =-.118976E-02

Electric field gradients (V/A^2)
---------------------------------------------------------------------
 ion       V_xx      V_yy      V_zz      V_xy      V_xz      V_yz
---------------------------------------------------------------------
   1      49.973   -12.160   -37.812     0.122    -0.143   -11.056
   2      49.815   -11.750   -38.065    -0.174     0.340    11.152
   3      49.798   -11.664   -38.134     0.011     0.033   -11.334
   4      50.421   -12.543   -37.878     0.287     0.512    10.775
   5     -45.884    12.659    33.225    -0.475    -0.037     1.711
   6     -45.766    12.681    33.085     0.404    -0.732    -1.692
   7     -45.809    12.587    33.221     0.444    -0.198     1.738
   8     -45.455    12.191    33.264    -0.296     0.190    -2.291
   9      54.676   -53.953    -0.723    -0.329    -0.305    56.176
  10      54.697   -54.331    -0.366     0.339     0.540   -56.464
  11      54.074   -53.952    -0.122     0.038    -0.156    56.826
  12      54.251   -53.592    -0.659    -0.305     0.526   -57.038
  13      63.577    -7.850   -55.726    -0.098     0.163    65.381
  14      63.735    -7.505   -56.230     0.074     0.120   -65.308
  15      63.051    -7.596   -55.456    -0.292     0.080    65.566
  16      63.768    -7.665   -56.103    -0.105    -0.629   -65.619
  17     -61.620   -67.348   128.968     0.039     0.056    59.308
  18     -61.782   -66.727   128.509     0.223    -0.465   -59.700
  19     -61.400   -67.132   128.532    -0.563    -0.323    59.585
  20     -61.530   -67.051   128.581    -0.233     0.090   -60.273
```

At Po3, atom 17 of the table, the tensor's principal values are -63.70, -71.93 and 135.64 V/Å². As 1 V/Å² is 10²⁰ V/m², Vzz = 13.564×10²¹ V/m², and η = |-6.370 − (-7.193)|/13.564 = 0.06.

| Site | Atoms | Vzz (10²¹ V/m²) | η |
| --- | --- | --- | --- |
| Po1 | 4 | -9.202 ± 0.218 | 0.27 ± 0.06 |
| Po2 | 4 | -11.893 ± 1.740 | 0.23 ± 0.02 |
| Po3 | 4 | +13.564 ± 0.980 | 0.06 ± 0.09 |

## CaPo, a competing phase

Within 0.02 Å its space group is Fm-3m, and its cell of 2 atoms has these vectors in Å, which fix x, y and z: a₁ = (0.0000, 3.2497, 3.2497); a₂ = (3.2497, 0.0000, 3.2497); a₃ = (3.2497, 3.2497, 0.0000). Each atom's number in VASP's tables for this cell (a supercell has its own), its site and its fractional coordinates are:

```
  1 Ca1   0.50000 0.50000 0.50000
  2 Po1   0.00000 0.00000 0.00000
```

| Site | Atoms in the cell | Neighbours (within 1.2 times either atom's nearest, as they are or scaled by covalent radii, with no atom but hydrogen between; a cation among anions lists only those) |
| --- | --- | --- |
| Ca1 | 1 | 6 Po at 3.25 Å |
| Po1 | 1 | 6 Ca at 3.25 Å |

The main run is in r²SCAN, on a 6×6×6 mesh of k-points. Its settings, its last cycles and its gradients are:

```
ENCUT = 600
LASPH = True
EDIFF = 4e-07
ISMEAR = 0
SIGMA = 0.03
METAGGA = R2SCAN
LEFG = True

       N       E                     dE             d eps       ncg     rms          rms(c)
DAV:   7    -0.746068146333E+02    0.65475E-06   -0.84174E-07  1680   0.127E-02    0.624E-03
DAV:   8    -0.746068141631E+02    0.47020E-06   -0.11838E-07   976   0.349E-03    0.144E-03
DAV:   9    -0.746068141920E+02   -0.28904E-07   -0.22339E-08   800   0.171E-03
   1 F= -.74606814E+02 E0= -.74606814E+02  d E =-.257556E-21

Electric field gradients (V/A^2)
---------------------------------------------------------------------
 ion       V_xx      V_yy      V_zz      V_xy      V_xz      V_yz
---------------------------------------------------------------------
   1      -0.000    -0.000     0.000     0.002     0.002     0.002
   2       0.000     0.000    -0.000    -0.001    -0.001    -0.001
```

For an error bar it is repeated in LAK, on a 6×6×6 mesh of k-points. Its settings, its last cycles and its gradients are:

```
ENCUT = 600
LASPH = True
EDIFF = 4e-07
ISMEAR = 0
SIGMA = 0.03
METAGGA = LAK
LEFG = True

       N       E                     dE             d eps       ncg     rms          rms(c)
DAV:   8     0.487655393073E+02   -0.36752E-05   -0.43546E-06  1104   0.159E-02    0.260E-03
DAV:   9     0.487655398886E+02    0.58136E-06   -0.13189E-07  1376   0.249E-03    0.137E-03
DAV:  10     0.487655397895E+02   -0.99114E-07   -0.29030E-08   800   0.120E-03
   1 F= 0.48765540E+02 E0= 0.48765540E+02  d E =-.926339-117

Electric field gradients (V/A^2)
---------------------------------------------------------------------
 ion       V_xx      V_yy      V_zz      V_xy      V_xz      V_yz
---------------------------------------------------------------------
   1      -0.000    -0.000     0.000     0.002     0.002     0.002
   2       0.000     0.000    -0.000    -0.002    -0.002    -0.002
```

Every gradient is under 0.005×10²¹ V/m², which is the numerical noise.

| Site | Atoms | Vzz (10²¹ V/m²) | η |
| --- | --- | --- | --- |
| Ca1 | 1 | +0.000 ± <0.001 | none |
| Po1 | 1 | +0.000 ± <0.001 | none |

## Pictures

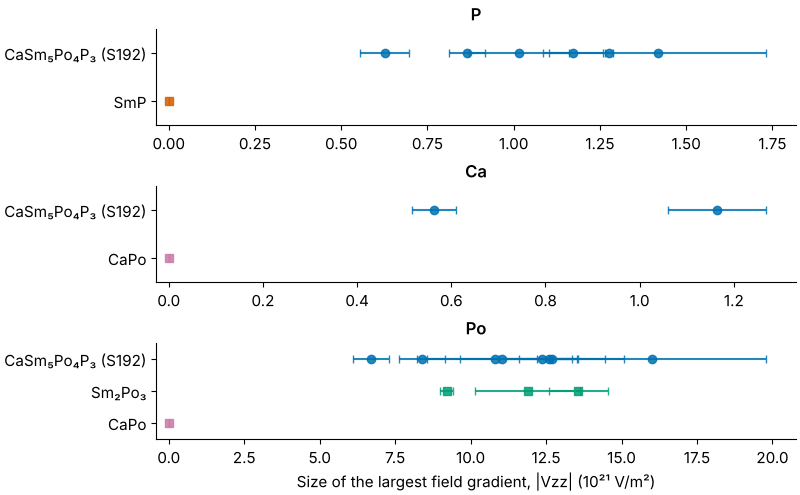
The size of the largest principal field gradient, |Vzz|, at each site of CaSm5Po4P3 (S192), as circles, and of its competing phases, as squares, in VASP's r²SCAN. A bar is the change to LAK. Each element has its own scale.

## Wall times

Each is the whole time from the start to the converged result. Like runs can differ several times over from one machine to another.

```
VASP, r²SCAN, field gradients, CaSm5Po4P3 (S192), 26 atoms, 600 eV, 3×3×2 k-points: 7.8 min on 16 virtual CPU cores (AMD EPYC)
VASP, LAK, field gradients, CaSm5Po4P3 (S192), 26 atoms, 600 eV, 3×3×2 k-points: 8.8 min on 16 virtual CPU cores (AMD EPYC)
VASP, r²SCAN, field gradients, Sm2Po3, 20 atoms, 600 eV, 5×2×2 k-points: 7.4 min on 16 virtual CPU cores (AMD EPYC)
VASP, LAK, field gradients, Sm2Po3, 20 atoms, 600 eV, 5×2×2 k-points: 7.5 min on 16 virtual CPU cores (AMD EPYC)
VASP, r²SCAN, field gradients, CaPo, 2 atoms, 600 eV, 6×6×6 k-points: 0.33 min on 16 virtual CPU cores (AMD EPYC)
VASP, LAK, field gradients, CaPo, 2 atoms, 600 eV, 6×6×6 k-points: 0.55 min on 16 virtual CPU cores (AMD EPYC)
```

## Warnings and later runs

These are from the report's output for this calculation, and apply here too.

Warning: VASP freezes the atoms' inner shells, so their response is missing from its field gradients, and from their ±. In tests with a second program, our DFT code, freezing them usually left the gradients too small at Po, often by more than such a ±. Any quadrupole coupling, splitting or resonance there would share that error.

Further known sources of error: the PAW files or their frozen cores.
